# Ideal strength: Ta5Sb4As5Se8N18, polymorph F1

The nominal charges in Ta5Sb4As5Se8N18 are Ta +5, Sb +5, As +5, Se -2 and N -3.

## Ideal strength of Ta5Sb4As5Se8N18, polymorph F1

The ideal strength is the highest stress that a perfect crystal bears before it gives way. A real one fails at its flaws far sooner, but the ideal strength sets the limit, and shows which bonds go first and whether shear or tension is the easier way to fail.

The values are for this polymorph's structure F1-1.

The settings and the unstrained structure are those of the elastic constants: VASP with plane waves up to 600 eV and r²SCAN+rVV10, in a cell of 40 atoms with a 12×4×2 k-mesh. In this calculation the cell at rest has no gap, so every cell's levels are filled by linear tetrahedra, whether or not its distortion opens one. There is no spin polarisation or spin–orbit coupling. A load is applied in steps, each to the last one's relaxed cell. One strain is imposed, and the other five and the atoms relax until those stresses match the unstrained cell's, to forces under 10 meV/Å, or 20 after eight points. A relaxation starts from a guess in the open learned potential PET-OMat, where that stays near the start. That guess could break a bond too soon, so where the stress falls by over 3% straight after its highest, the step is done again without it. A load ends once its stress has fallen by about 2% from its highest, or after twelve steps, or at a step that doesn't settle. So only the first peak is found, which may be a slip or a change of structure rather than a fracture. The first pull is across the most widely spaced planes. The shear slides the most widely spaced planes along their shortest repeat, in one sense only. The cell keeps whatever symmetry the load leaves it, so a weaker way of failing that breaks that symmetry, or needs a larger cell, would be missed. The numbers of k-points and of points in the Fourier grids stay as they were, so along a stretch the k-mesh gets finer and the grids coarser.

For each point the listings have VASP's last cycle, its energy in eV and its stress, and then the largest force. The stress is in kbar, in the order xx, yy, zz, xy, yz, zx, and is positive in compression. In the tables it is multiplied by −0.1 and resolved on the load. It is the true stress, and the strain is the engineering one. Normal stresses first have the finite basis's offset taken off, which is 0.153 GPa, with tension positive, times the unstrained volume over the cell's own. The unstrained cell keeps a stress of -0.002 0.000 0.027 -0.011 0.007 0.000 GPa, with tension positive and in the order xx, yy, zz, yz, xz, xy. Indices are the conventional cell's, and Cartesian directions refer to the frame that has x along a. The unstrained cell's last point was:

```
DAV:  14    -0.715752223753E+03   -0.56534E-08   -0.77233E-08 13140   0.421E-03
   1 F= -.71575222E+03 E0= -.71575222E+03  d E =0.000000E+00
  in kB      -1.50563    -1.53126    -1.79379     0.00349     0.11029    -0.07191
```

### The pull across (0 0 1)

In Cartesian axes the pull is along (0.00, 0.00, 1.00). Each step adds a strain of 4% to the last cell.

Step 1:

```
point 1
DAV:  12    -0.715015260328E+03    0.95117E-06   -0.31270E-06 19335   0.153E-02
   1 F= -.71501526E+03 E0= -.71501526E+03  d E =0.000000E+00
  in kB     -22.44979   -24.26335   -66.47955     1.75994    -3.35609     6.33556
  largest force 4742.2 meV/Å
point 2
DAV:  14    -0.715646880852E+03    0.26170E-06   -0.22669E-06 19485   0.150E-02
   1 F= -.71564688E+03 E0= -.71564688E+03  d E =0.000000E+00
  in kB      -1.28755    -1.28209   -10.73414     0.00854     0.23775    -0.62049
  largest force 323.6 meV/Å
point 3
DAV:  18    -0.715686570036E+03    0.15884E-05   -0.19529E-06 18300   0.209E-02
   1 F= -.71568657E+03 E0= -.71568657E+03  d E =0.000000E+00
  in kB      -2.31575    -2.02282    -5.90017    -0.00530    -0.08883    -0.26618
  largest force 248.0 meV/Å
point 4
DAV:  10    -0.715696361557E+03    0.54091E-06   -0.63032E-06 22155   0.161E-02
   1 F= -.71569636E+03 E0= -.71569636E+03  d E =0.000000E+00
  in kB      -1.32470    -1.32878    -6.98060     0.00795     0.01337    -0.14819
  largest force 290.1 meV/Å
point 5
DAV:  10    -0.715701227617E+03    0.12864E-05   -0.12352E-06 18210   0.155E-02
   1 F= -.71570123E+03 E0= -.71570123E+03  d E =0.000000E+00
  in kB      -1.34488    -1.52464    -6.33703     0.03705     0.19331    -0.04159
  largest force 55.9 meV/Å
point 6
DAV:  11    -0.715703628700E+03    0.19894E-05   -0.31944E-06 19425   0.141E-02
   1 F= -.71570363E+03 E0= -.71570363E+03  d E =0.000000E+00
  in kB      -1.79976    -2.00501    -5.63392    -0.10409    -0.10770    -0.35158
  largest force 405.0 meV/Å
point 7
DAV:  11    -0.715701615945E+03    0.17516E-05   -0.37962E-06 20745   0.150E-02
   1 F= -.71570162E+03 E0= -.71570162E+03  d E =0.000000E+00
  in kB      -1.56536    -1.47196    -3.57072     0.41213     0.67191     0.33174
  largest force 703.8 meV/Å
point 8
DAV:   9    -0.715704717766E+03    0.19766E-05   -0.68426E-06 23865   0.195E-02
   1 F= -.71570472E+03 E0= -.71570472E+03  d E =0.000000E+00
  in kB      -1.57252    -1.58918    -5.20966    -0.02093     0.07357    -0.04184
  largest force 50.1 meV/Å
point 9
DAV:   8    -0.715705130787E+03   -0.35830E-06   -0.97783E-06 25095   0.234E-02
   1 F= -.71570513E+03 E0= -.71570513E+03  d E =0.000000E+00
  in kB      -1.57808    -1.65491    -5.11611     0.09092     0.23183    -0.14696
  largest force 150.5 meV/Å
point 10
DAV:   8    -0.715705721360E+03   -0.52230E-06   -0.34602E-06 20490   0.199E-02
   1 F= -.71570572E+03 E0= -.71570572E+03  d E =0.000000E+00
  in kB      -1.52404    -1.52567    -5.16022     0.00697     0.06872    -0.09556
  largest force 65.9 meV/Å
point 11
DAV:   7    -0.715706129054E+03   -0.85474E-06   -0.11023E-05 26400   0.163E-02
   1 F= -.71570613E+03 E0= -.71570613E+03  d E =0.000000E+00
  in kB      -1.53319    -1.53429    -5.23395    -0.07030    -0.02122    -0.03846
  largest force 87.8 meV/Å
point 12
DAV:   7    -0.715706427617E+03   -0.17758E-05   -0.10004E-05 24930   0.195E-02
   1 F= -.71570643E+03 E0= -.71570643E+03  d E =0.000000E+00
  in kB      -1.58424    -1.78597    -5.44638     0.13096     0.29868    -0.16039
  largest force 207.7 meV/Å
point 13
DAV:   7    -0.715706779171E+03   -0.31930E-06   -0.58765E-06 24075   0.153E-02
   1 F= -.71570678E+03 E0= -.71570678E+03  d E =0.000000E+00
  in kB      -1.44575    -1.42556    -5.05286    -0.03100     0.06528    -0.05928
  largest force 35.2 meV/Å
point 14
DAV:   8    -0.715706928718E+03    0.75350E-07   -0.37199E-06 20940   0.187E-02
   1 F= -.71570693E+03 E0= -.71570693E+03  d E =0.000000E+00
  in kB      -1.44171    -1.32416    -5.13455    -0.21311    -0.22393    -0.00557
  largest force 196.9 meV/Å
point 15
DAV:   7    -0.715707180294E+03   -0.69410E-06   -0.15051E-05 27480   0.208E-02
   1 F= -.71570718E+03 E0= -.71570718E+03  d E =0.000000E+00
  in kB      -1.43738    -1.46644    -4.90569    -0.01077     0.12929    -0.01166
  largest force 84.2 meV/Å
point 16
DAV:   7    -0.715707246673E+03    0.41578E-06   -0.81061E-06 23430   0.166E-02
   1 F= -.71570725E+03 E0= -.71570725E+03  d E =0.000000E+00
  in kB      -1.53398    -1.69214    -5.02921     0.04378     0.16872    -0.23004
  largest force 90.5 meV/Å
point 17
DAV:   7    -0.715707402188E+03   -0.85432E-06   -0.51808E-06 22950   0.137E-02
   1 F= -.71570740E+03 E0= -.71570740E+03  d E =0.000000E+00
  in kB      -1.46482    -1.45930    -4.91988    -0.05442     0.02601    -0.08834
  largest force 61.2 meV/Å
point 18
DAV:   7    -0.715707431261E+03    0.11485E-06   -0.53405E-06 23625   0.149E-02
   1 F= -.71570743E+03 E0= -.71570743E+03  d E =0.000000E+00
  in kB      -1.44192    -1.44537    -4.80886    -0.03673     0.09075    -0.06277
  largest force 32.1 meV/Å
```

The last point's cell, positions and forces are:

```
  volume of cell :      906.15
      direct lattice vectors                 reciprocal lattice vectors
     3.555127699  0.000404749  0.004460034     0.281251252  0.043252455  0.022057815
    -1.767928992 11.473625873  0.043964384    -0.000022130  0.087115697  0.009734315
    -1.359718057 -2.481281316 22.202738988    -0.000056453 -0.000181189  0.045015782

 POSITION                                       TOTAL-FORCE (eV/Angst)
 -----------------------------------------------------------------------------------
      1.23877     -0.73645      7.82474        -0.000897     -0.001163      0.011321
      1.44057      6.54698     13.82601        -0.002622     -0.001665      0.003836
      0.49371      4.68582     10.60113        -0.014238      0.021425     -0.019173
      1.32656      1.48299     17.81305         0.000129      0.000136     -0.000394
      0.87853      2.71213      7.29193         0.001179     -0.001161      0.002627
     -0.95413     10.22833      6.99420        -0.000878      0.000384     -0.008145
      1.32879      4.98523     17.48503         0.000120     -0.000276      0.000099
     -0.30250      0.75259     10.54035         0.010123     -0.014191      0.013446
     -0.44948      3.18932     17.66419         0.000318      0.000663      0.001513
     -0.76948      1.51906      9.90937        -0.011178      0.015638     -0.010006
      0.02203      9.36583     11.20115         0.002242     -0.002069     -0.011355
     -0.96416      6.80756      7.83391         0.004079     -0.002763     -0.003727
     -1.36073      7.11241      8.81070        -0.004049      0.001180      0.005898
     -0.27253      9.67248     12.21292        -0.004384      0.003095      0.011138
      0.95945      3.80664      7.32102        -0.000938      0.000787     -0.001386
      0.97154      3.94913     11.25920         0.014634     -0.021845      0.018082
     -1.70986      6.77639     12.82703         0.001161      0.002782     -0.004619
     -0.45222     -0.49680     18.03879        -0.000356      0.000306     -0.000855
      0.91047     10.83668      0.09241         0.000439      0.002727     -0.002068
      0.89991      0.81561      0.97145         0.000054      0.001698     -0.000996
      0.90301      6.95450      4.42090        -0.000149     -0.000685      0.000512
      1.31986     -1.97970     20.05955         0.000352     -0.000009      0.000400
     -0.87378      5.29007      4.23709        -0.000516     -0.000859     -0.000391
     -0.44348      3.58087     14.66512        -0.000146     -0.000673      0.000071
      2.67493      1.35516      4.28963        -0.000087      0.000407     -0.001807
     -0.45014      3.48780     20.53380         0.000261      0.000352     -0.001366
     -2.21950      9.59286     15.54315         0.000349     -0.000515      0.000221
     -2.22732      6.72345     19.86297         0.000509      0.000111      0.000366
      1.32165      0.38340     20.65653         0.000675     -0.000121      0.000170
     -0.44488      7.33477     17.00037         0.000338      0.000020     -0.000315
      0.90602      8.09216      2.26615        -0.000097     -0.000958      0.000222
      0.89865     -0.28715      3.43032        -0.000815      0.001137     -0.001667
     -0.44743      0.86489     14.64647        -0.000904     -0.000314      0.000989
     -0.86927      6.98167      0.46839         0.000086      0.002124      0.001484
      2.68633      4.40394      1.75362        -0.000026      0.000084     -0.000488
     -2.22283      8.89470     18.14263         0.001798     -0.001516     -0.005171
     -0.45017      5.17217     18.41604         0.000964     -0.000591      0.000227
      1.32946      3.21050     16.67631         0.000535     -0.001464     -0.000184
     -0.45235      1.39476     18.79615         0.000283     -0.000944     -0.000251
      1.32580     -0.32828     16.81428         0.001652     -0.001273      0.001742
 -----------------------------------------------------------------------------------
    total drift:                                0.000049     -0.000335     -0.007419
```

Step 2:

```
point 1
DAV:  11    -0.714803905138E+03    0.15265E-05   -0.45502E-06 21315   0.138E-02
   1 F= -.71480391E+03 E0= -.71480391E+03  d E =0.000000E+00
  in kB     -20.23970   -23.59181   -75.26420     2.02889    -3.13364     3.73953
  largest force 5105.4 meV/Å
point 2
DAV:  14    -0.715543793157E+03   -0.16029E-05   -0.19806E-05 35430   0.196E-02
   1 F= -.71554379E+03 E0= -.71554379E+03  d E =0.000000E+00
  in kB      -1.08824    -1.00027   -11.90374     0.00434     0.54401    -0.61084
  largest force 419.9 meV/Å
point 3
DAV:  20    -0.715596428953E+03   -0.66667E-06   -0.67171E-06 21015   0.150E-02
   1 F= -.71559643E+03 E0= -.71559643E+03  d E =0.000000E+00
  in kB      -1.55671    -1.38143    -7.29574     0.18759     0.21098    -0.23250
  largest force 307.6 meV/Å
point 4
DAV:  10    -0.715603914960E+03    0.19933E-05   -0.45170E-06 21285   0.165E-02
   1 F= -.71560391E+03 E0= -.71560391E+03  d E =0.000000E+00
  in kB      -1.46971    -1.49889    -6.51685     0.02168    -0.19783     0.08924
  largest force 285.2 meV/Å
point 5
DAV:  12    -0.715603912154E+03    0.12669E-05   -0.54764E-06 21825   0.179E-02
   1 F= -.71560391E+03 E0= -.71560391E+03  d E =0.000000E+00
  in kB      -1.46228    -1.48835    -6.54761     0.02267    -0.19773     0.08849
  largest force 282.4 meV/Å
point 6
DAV:  11    -0.715610709295E+03    0.92416E-06   -0.19735E-06 18720   0.163E-02
   1 F= -.71561071E+03 E0= -.71561071E+03  d E =0.000000E+00
  in kB      -1.48848    -1.34092    -6.26092     0.00036     0.21560    -0.05210
  largest force 122.2 meV/Å
point 7
DAV:  11    -0.715615115104E+03    0.10506E-05   -0.40527E-06 20430   0.160E-02
   1 F= -.71561512E+03 E0= -.71561512E+03  d E =0.000000E+00
  in kB      -1.39652    -1.53523    -6.23483    -0.00554     0.27379    -0.11891
  largest force 90.0 meV/Å
point 8
DAV:  12    -0.715618044641E+03   -0.80242E-06   -0.15709E-05 27210   0.171E-02
   1 F= -.71561804E+03 E0= -.71561804E+03  d E =0.000000E+00
  in kB      -1.31685    -1.45387    -5.85890     0.01005     0.07972    -0.20672
  largest force 162.0 meV/Å
point 9
DAV:   9    -0.715619565796E+03    0.13588E-05   -0.88172E-06 25575   0.192E-02
   1 F= -.71561957E+03 E0= -.71561957E+03  d E =0.000000E+00
  in kB      -1.44923    -1.61743    -5.34379    -0.01561     0.07892    -0.14826
  largest force 57.1 meV/Å
point 10
DAV:   8    -0.715620531942E+03   -0.10412E-05   -0.14580E-05 30885   0.245E-02
   1 F= -.71562053E+03 E0= -.71562053E+03  d E =0.000000E+00
  in kB      -1.44745    -1.44128    -5.20160    -0.01463     0.13263    -0.05373
  largest force 44.9 meV/Å
point 11
DAV:   8    -0.715620966918E+03   -0.96319E-06   -0.10467E-05 24990   0.211E-02
   1 F= -.71562097E+03 E0= -.71562097E+03  d E =0.000000E+00
  in kB      -1.45782    -1.42260    -5.23149    -0.00723     0.09516    -0.08745
  largest force 35.3 meV/Å
point 12
DAV:   8    -0.715621407148E+03    0.51228E-06   -0.41951E-06 22110   0.168E-02
   1 F= -.71562141E+03 E0= -.71562141E+03  d E =0.000000E+00
  in kB      -1.42738    -1.45080    -5.27216    -0.00881     0.09669    -0.12191
  largest force 62.1 meV/Å
point 13
DAV:   9    -0.715621922898E+03   -0.16408E-05   -0.23815E-06 20745   0.135E-02
   1 F= -.71562192E+03 E0= -.71562192E+03  d E =0.000000E+00
  in kB      -1.45753    -1.54228    -5.17086    -0.00571     0.09468    -0.15194
  largest force 95.5 meV/Å
point 14
DAV:   9    -0.715622359265E+03   -0.16102E-07   -0.44474E-06 22500   0.143E-02
   1 F= -.71562236E+03 E0= -.71562236E+03  d E =0.000000E+00
  in kB      -1.46557    -1.55959    -5.05840     0.02720     0.14029    -0.15071
  largest force 93.8 meV/Å
point 15
DAV:   9    -0.715623179641E+03    0.35076E-06   -0.22440E-06 18780   0.152E-02
   1 F= -.71562318E+03 E0= -.71562318E+03  d E =0.000000E+00
  in kB      -1.41836    -1.46895    -4.90616     0.03751     0.16111    -0.05763
  largest force 40.3 meV/Å
point 16
DAV:   9    -0.715623964117E+03   -0.11550E-05   -0.28414E-06 20835   0.146E-02
   1 F= -.71562396E+03 E0= -.71562396E+03  d E =0.000000E+00
  in kB      -1.39576    -1.42335    -5.17048    -0.00681     0.04764    -0.09392
  largest force 61.5 meV/Å
point 17
DAV:   9    -0.715624683940E+03   -0.14450E-05   -0.26711E-06 20940   0.136E-02
   1 F= -.71562468E+03 E0= -.71562468E+03  d E =0.000000E+00
  in kB      -1.42689    -1.47923    -5.35774    -0.02965     0.02149    -0.13859
  largest force 125.9 meV/Å
point 18
DAV:  10    -0.715625908618E+03   -0.15104E-06   -0.18931E-06 19545   0.153E-02
   1 F= -.71562591E+03 E0= -.71562591E+03  d E =0.000000E+00
  in kB      -1.44074    -1.51737    -5.20188    -0.04611     0.09947    -0.11293
  largest force 49.2 meV/Å
point 19
DAV:  11    -0.715627235981E+03   -0.12318E-05   -0.23369E-06 20190   0.144E-02
   1 F= -.71562724E+03 E0= -.71562724E+03  d E =0.000000E+00
  in kB      -1.49014    -1.62181    -5.08518    -0.03244     0.13050    -0.10688
  largest force 99.1 meV/Å
```

The last point's cell, positions and forces are:

```
  volume of cell :      942.08
      direct lattice vectors                 reciprocal lattice vectors
     3.554986213 -0.000234892  0.010811675     0.281235766  0.043181223  0.020429116
    -1.770000338 11.471043294  0.120108794    -0.000020921  0.087080964  0.008770909
    -1.319145672 -2.324224437 23.072647913    -0.000131676 -0.000473550  0.043286131

 POSITION                                       TOTAL-FORCE (eV/Angst)
 -----------------------------------------------------------------------------------
      1.24209     -0.73054      7.96882        -0.026076     -0.028642     -0.091261
      1.42538      6.72034     14.67784         0.018413      0.016249     -0.061096
      0.84625      4.41879     11.51610         0.014974     -0.022868      0.032864
      1.36181      1.65587     18.63688         0.001768      0.005721      0.001778
      0.85035      2.66026      7.28031         0.002919      0.018131      0.003249
     -0.80217     10.39613      7.08309         0.026844      0.031315      0.089999
      1.36428      5.16181     18.33474        -0.001408      0.000113     -0.000792
     -0.35182      0.84673     10.85473        -0.010903      0.027230     -0.023251
     -0.41393      3.36481     18.50042        -0.001556      0.001640      0.004477
     -0.72886      1.57428     10.12473         0.012045     -0.028053      0.024226
     -0.10387      9.58573     12.11062        -0.013160      0.022433      0.070066
     -0.97029      6.80661      7.73879        -0.007018      0.003664      0.022199
     -1.33096      7.05703      8.74469         0.005910     -0.005967     -0.022784
     -0.30017      9.91420     13.13982         0.011591     -0.016882     -0.073418
      0.88985      3.75711      7.30641        -0.002458     -0.017113      0.001124
      1.21994      3.67580     12.23275        -0.015045      0.015295     -0.036941
     -1.82700      6.94787     13.63578        -0.020342     -0.015006      0.060953
     -0.41703     -0.32310     18.84203         0.000105     -0.000767      0.006623
     -0.42156      8.50036     23.16347        -0.003591     -0.002319     -0.003091
      0.88732      0.79720      0.90460        -0.000504     -0.001020      0.000291
      0.87603      6.92997      4.38464        -0.001503      0.003828     -0.012565
      1.35154     -1.82020     20.85783         0.001735      0.000293     -0.000319
     -0.90116      5.26592      4.19337        -0.000694      0.000174     -0.005299
     -0.40337      3.78062     15.50597         0.002393     -0.000010      0.002354
      2.65609      1.31688      4.22434         0.001349     -0.001176      0.000785
     -0.42186      3.64337     21.37000         0.000720      0.001767     -0.004683
     -2.18114      9.78211     16.41318        -0.000725      0.000255      0.001173
     -2.19650      6.88475     20.71583        -0.000023      0.002365      0.000416
      1.35261      0.53803     21.47252        -0.001214      0.000896     -0.000627
     -0.40996      7.51353     17.85827         0.001124      0.002148      0.000824
      0.88564      8.07527      2.23514         0.002480     -0.004437      0.003863
      0.88146     -0.32323      3.35748        -0.002156     -0.001030     -0.000901
     -0.40548      1.06592     15.46039         0.001255      0.002638     -0.003568
     -0.88427      6.97074      0.42765        -0.007964      0.001281      0.009071
      2.65710      4.38818      1.71267         0.007037     -0.001400      0.002483
     -2.18966      9.06618     19.00754         0.000937     -0.005851      0.007120
     -0.41641      5.34401     19.26276         0.002755     -0.003168      0.003845
      1.36675      3.39222     17.51520        -0.001310     -0.000045     -0.006624
     -0.41871      1.56135     19.61631        -0.000718     -0.003572     -0.002602
      1.36335     -0.14629     17.62167         0.002014      0.001887      0.000043
 -----------------------------------------------------------------------------------
    total drift:                                0.006470     -0.006741     -0.001912
```

The table follows the longest of each kind of bond that the unstrained crystal has, which are the contacts within 1.2 times an atom's nearest distance and under 1 Å longer than the sum of the covalent radii, or else under 1.1 times that sum, counting only a cation's distances to anions. Together, the steps are:

| strain (%) | stress (GPa) | energy (meV/atom) | volume (Å³/atom) | space group | longest As–Se (Å) | longest Sb–Se (Å) | longest Ta–N (Å) | longest Ta–Se (Å) |
| --- | --- | --- | --- | --- | --- | --- | --- | --- |
| 0.00 | 0.027 | 0.00 | 21.834 | P1 | 2.439 | 2.956 | 2.166 | 2.772 |
| 4.00 | 0.334 | 1.12 | 22.654 | P1 | 2.437 | 2.961 | 2.167 | 2.770 |
| 8.16 | 0.367 | 3.12 | 23.552 | P1 | 2.437 | 2.956 | 2.167 | 2.771 |

At step 2 the atoms were still moving when the relaxation stopped, with a force of 99 meV/Å, so that row is no relaxed state. In the relaxed steps the other five stresses stay within 0.004 GPa of the unstrained cell's. The first step's rise in stress over its strain is 7.7 GPa, where the elastic tensor, calculated separately, gives 13.1 for a very small one. The work of a step is the mean of stress times volume at its two ends, times its logarithmic strain, summed over the components. Up to step 1 that comes to 1.0 meV per atom, against a rise in energy of 1.1.

The stress was at its highest in the last relaxed step, and the next step did not settle, so that stress, 0.33 GPa at a strain of 4.0%, is only a lower bound on this path's strength.

### The shear on (0 0 −1) along [1 0 0]

In Cartesian axes the plane's normal is (0.00, 0.00, -1.00), and the side that it faces slides along (1.00, 0.00, 0.00). Each step adds a strain of 5.3% to the last cell.

Step 1:

```
point 1
DAV:  10    -0.715296134129E+03    0.18308E-05   -0.19443E-05 32655   0.228E-02
   1 F= -.71529613E+03 E0= -.71529613E+03  d E =0.000000E+00
  in kB      -0.88913     4.74503    -8.99132     4.04575    -1.80177    31.53594
  largest force 3340.2 meV/Å
point 2
DAV:  12    -0.715679710787E+03   -0.14920E-05   -0.21689E-06 19485   0.149E-02
   1 F= -.71567971E+03 E0= -.71567971E+03  d E =0.000000E+00
  in kB      -0.28056     0.05310    -0.04199    -0.27938     0.71726     6.71606
  largest force 372.3 meV/Å
point 3
DAV:  22    -0.715712770936E+03    0.97732E-06   -0.12265E-05 27045   0.180E-02
   1 F= -.71571277E+03 E0= -.71571277E+03  d E =0.000000E+00
  in kB      -1.31420    -1.35750    -1.41774     0.01232     0.20272     3.48366
  largest force 129.3 meV/Å
point 4
DAV:  14    -0.715720462322E+03    0.12190E-06   -0.22333E-06 18810   0.157E-02
   1 F= -.71572046E+03 E0= -.71572046E+03  d E =0.000000E+00
  in kB      -2.08123    -2.13294    -2.05542     0.07390     0.05725     1.32231
  largest force 165.8 meV/Å
point 5
DAV:   9    -0.715724332143E+03    0.27652E-06   -0.55133E-06 22830   0.160E-02
   1 F= -.71572433E+03 E0= -.71572433E+03  d E =0.000000E+00
  in kB      -1.67063    -1.93844    -2.43329     0.01828     0.00294     1.28558
  largest force 70.0 meV/Å
point 6
DAV:   9    -0.715725913357E+03   -0.15666E-05   -0.26646E-06 20010   0.172E-02
   1 F= -.71572591E+03 E0= -.71572591E+03  d E =0.000000E+00
  in kB      -1.34865    -1.56633    -1.93332     0.00395    -0.01671     1.95631
  largest force 31.4 meV/Å
point 7
DAV:   8    -0.715726630735E+03   -0.14641E-05   -0.40935E-06 21300   0.184E-02
   1 F= -.71572663E+03 E0= -.71572663E+03  d E =0.000000E+00
  in kB      -1.51190    -1.39321    -1.83399     0.02018     0.02182     1.97162
  largest force 72.3 meV/Å
point 8
DAV:   7    -0.715726956688E+03   -0.18529E-05   -0.10313E-05 27120   0.189E-02
   1 F= -.71572696E+03 E0= -.71572696E+03  d E =0.000000E+00
  in kB      -1.55071    -1.54081    -1.81245     0.02545     0.06617     1.86393
  largest force 46.8 meV/Å
point 9
DAV:   7    -0.715727224333E+03   -0.20678E-07   -0.77477E-06 24255   0.140E-02
   1 F= -.71572722E+03 E0= -.71572722E+03  d E =0.000000E+00
  in kB      -1.48959    -1.62746    -1.83303     0.01840     0.08244     1.82930
  largest force 27.5 meV/Å
point 10
DAV:   8    -0.715727471888E+03   -0.38194E-06   -0.66297E-06 24240   0.169E-02
   1 F= -.71572747E+03 E0= -.71572747E+03  d E =0.000000E+00
  in kB      -1.55861    -1.77213    -2.02837     0.03026     0.03951     1.76288
  largest force 57.5 meV/Å
point 11
DAV:   6    -0.715727585318E+03   -0.36606E-06   -0.16930E-05 32880   0.253E-02
   1 F= -.71572759E+03 E0= -.71572759E+03  d E =0.000000E+00
  in kB      -1.47921    -1.60968    -1.73603    -0.00602     0.10460     1.70167
  largest force 43.0 meV/Å
point 12
DAV:  12    -0.715727584615E+03    0.17597E-05   -0.30294E-06 19860   0.156E-02
   1 F= -.71572758E+03 E0= -.71572758E+03  d E =0.000000E+00
  in kB      -1.51006    -1.64004    -1.78079    -0.00460     0.10360     1.70126
  largest force 40.8 meV/Å
point 13
DAV:   8    -0.715727682589E+03   -0.17805E-05   -0.29062E-06 19680   0.167E-02
   1 F= -.71572768E+03 E0= -.71572768E+03  d E =0.000000E+00
  in kB      -1.45643    -1.51654    -1.74865    -0.00510     0.09073     1.73380
  largest force 10.4 meV/Å
```

The last point's cell, positions and forces are:

```
  volume of cell :      874.34
      direct lattice vectors                 reciprocal lattice vectors
     3.557107729  0.000369328 -0.007273712     0.281202435  0.043139469  0.038946901
    -1.769172619 11.500370300  0.035324531     0.000011875  0.086924155  0.010220703
    -2.574490918 -2.512512069 21.371188313     0.000095688 -0.000128995  0.046788332

 POSITION                                       TOTAL-FORCE (eV/Angst)
 -----------------------------------------------------------------------------------
      0.85223     -0.74272      7.57418        -0.001140     -0.005820      0.000943
      0.46431      6.54854     13.12309         0.001581     -0.000573      0.003505
     -0.21040      4.70617     10.19778        -0.002254      0.000225      0.000498
      0.22262      1.46724     17.04835        -0.000465     -0.000699      0.001033
      0.77305      2.77234      7.18445        -0.004067      0.001988     -0.003752
     -1.41775     10.11619      6.87289         0.000707      0.008796     -0.005425
      0.22410      4.97561     16.71168        -0.000484     -0.000468      0.000781
     -0.71074      0.63861     10.15192        -0.003811      0.001007      0.005190
     -1.55094      3.17684     16.90473         0.000716      0.001399      0.000570
     -1.20368      1.44787      9.59879         0.001332     -0.000583     -0.003516
     -0.51920      9.32566     10.55828         0.005499      0.000350     -0.002016
     -1.29234      6.86015      7.75246        -0.001282      0.002976     -0.003041
     -1.87780      7.14835      8.63472        -0.001962     -0.001271     -0.001195
     -1.02883      9.56884     11.49934        -0.002631      0.000750      0.005044
      0.89385      3.86326      7.21599         0.004231     -0.002193     -0.003730
      0.29775      3.87876     10.70923         0.002178     -0.000239      0.000531
     -2.54597      6.83651     12.22296         0.001250     -0.000331     -0.000871
     -1.55579     -0.51501     17.28385        -0.000732     -0.000499      0.001421
      1.01786     10.87344      0.14041         0.000642      0.001262     -0.000157
      1.00810      0.82782      1.02856         0.000371      0.000875     -0.000660
      0.96116      6.99709      4.46228        -0.000188      0.000302     -0.000208
      0.21732     -1.99885     19.29061         0.000349      0.000831     -0.000544
     -0.81691      5.33332      4.28558        -0.000809      0.000912      0.000594
     -1.54263      3.55408     13.90724         0.000475      0.000324      0.001195
     -0.78165      1.38431      4.32623        -0.000262     -0.002559      0.001366
     -1.58620      3.48169     19.76531        -0.000570      0.000736      0.000484
     -3.33105      9.59603     14.78488        -0.000259      0.000453      0.001238
     -3.33063      6.72346     19.09575        -0.000289      0.001023      0.000006
      0.22472      0.36589     19.88955         0.000101      0.000161      0.000011
     -1.55321      7.33403     16.23546         0.000412     -0.000177     -0.000204
      0.97894      8.13598      2.31016        -0.000588      0.001226     -0.000480
      0.99788     -0.26605      3.48522        -0.000903     -0.006308     -0.004408
     -1.55912      0.83966     13.89589        -0.000694     -0.000972     -0.000624
     -0.80405      7.02150      0.52274        -0.003828     -0.005031     -0.000446
     -0.81361      4.44346      1.80214        -0.003337     -0.002973      0.001796
     -3.32908      8.89981     17.37782         0.003000     -0.000140      0.003972
     -1.55459      5.16575     17.64751         0.001356      0.002025      0.001146
      0.22655      3.19569     15.91252         0.002920      0.000231      0.002933
     -1.55522      1.37887     18.03608         0.000562      0.000345     -0.000387
      0.21968     -0.34872     16.05608         0.002872      0.002636     -0.002594
 -----------------------------------------------------------------------------------
    total drift:                               -0.001106     -0.000994      0.007630
```

Step 2:

```
point 1
DAV:  11    -0.715194557919E+03    0.16773E-05   -0.61609E-06 22590   0.155E-02
   1 F= -.71519456E+03 E0= -.71519456E+03  d E =0.000000E+00
  in kB      -3.38645     4.96224    -9.04476     4.08571    -1.34919    34.87268
  largest force 3685.7 meV/Å
point 2
DAV:  11    -0.715602904910E+03   -0.15181E-05   -0.60102E-06 24000   0.241E-02
   1 F= -.71560290E+03 E0= -.71560290E+03  d E =0.000000E+00
  in kB      -0.20711     0.04184     0.51088    -0.31039     0.72454     8.62526
  largest force 363.4 meV/Å
point 3
DAV:  33    -0.715642106763E+03   -0.42720E-06   -0.15125E-05 30810   0.274E-02
   1 F= -.71564211E+03 E0= -.71564211E+03  d E =0.000000E+00
  in kB      -1.24321    -1.47312    -1.27720    -0.04817     0.16013     5.14842
  largest force 147.6 meV/Å
point 4
DAV:  16    -0.715650127660E+03    0.35606E-06   -0.30854E-06 20745   0.136E-02
   1 F= -.71565013E+03 E0= -.71565013E+03  d E =0.000000E+00
  in kB      -2.27373    -2.18131    -1.47822     0.01316     0.22864     2.18966
  largest force 182.5 meV/Å
point 5
DAV:   9    -0.715657733784E+03   -0.45403E-06   -0.53118E-06 21885   0.171E-02
   1 F= -.71565773E+03 E0= -.71565773E+03  d E =0.000000E+00
  in kB      -1.44118    -1.75988    -2.26961    -0.02359    -0.02619     2.38566
  largest force 76.8 meV/Å
point 6
DAV:   8    -0.715659855633E+03   -0.19288E-05   -0.15531E-05 29055   0.249E-02
   1 F= -.71565986E+03 E0= -.71565986E+03  d E =0.000000E+00
  in kB      -1.43310    -1.73618    -1.82472    -0.03421    -0.07046     2.86754
  largest force 30.2 meV/Å
point 7
DAV:   8    -0.715661183401E+03   -0.16614E-05   -0.10820E-05 26730   0.233E-02
   1 F= -.71566118E+03 E0= -.71566118E+03  d E =0.000000E+00
  in kB      -1.49533    -1.51901    -1.83284    -0.00046     0.00518     2.77406
  largest force 52.8 meV/Å
point 8
DAV:  10    -0.715662965207E+03   -0.54478E-06   -0.15771E-06 17910   0.151E-02
   1 F= -.71566297E+03 E0= -.71566297E+03  d E =0.000000E+00
  in kB      -1.67927    -1.48971    -1.94563     0.00153     0.06349     2.60335
  largest force 153.6 meV/Å
point 9
DAV:  11    -0.715664460711E+03    0.13143E-06   -0.12047E-06 18030   0.147E-02
   1 F= -.71566446E+03 E0= -.71566446E+03  d E =0.000000E+00
  in kB      -1.87449    -1.74410    -2.43624    -0.01015     0.06894     2.25129
  largest force 330.1 meV/Å
point 10
DAV:   9    -0.715666439336E+03    0.17771E-06   -0.51409E-06 23985   0.146E-02
   1 F= -.71566644E+03 E0= -.71566644E+03  d E =0.000000E+00
  in kB      -1.53180    -1.72077    -1.71680    -0.04415     0.11704     1.66270
  largest force 202.2 meV/Å
point 11
DAV:  10    -0.715668923113E+03   -0.15653E-05   -0.11269E-05 28215   0.196E-02
   1 F= -.71566892E+03 E0= -.71566892E+03  d E =0.000000E+00
  in kB      -1.57942    -1.72213    -2.07656    -0.02029    -0.06566     1.54658
  largest force 237.1 meV/Å
point 12
DAV:   9    -0.715670449926E+03    0.44311E-06   -0.35603E-06 20265   0.168E-02
   1 F= -.71567045E+03 E0= -.71567045E+03  d E =0.000000E+00
  in kB      -1.41619    -1.53332    -1.63025    -0.00297     0.06508     1.79329
  largest force 81.3 meV/Å
point 13
DAV:  10    -0.715671263827E+03   -0.35227E-06   -0.25838E-06 20460   0.152E-02
   1 F= -.71567126E+03 E0= -.71567126E+03  d E =0.000000E+00
  in kB      -1.76347    -1.85441    -2.23569    -0.06561     0.07800     1.76643
  largest force 156.3 meV/Å
point 14
DAV:   8    -0.715672402711E+03   -0.15098E-05   -0.19805E-05 34410   0.287E-02
   1 F= -.71567240E+03 E0= -.71567240E+03  d E =0.000000E+00
  in kB      -1.67220    -1.74957    -1.96065    -0.00261     0.09934     1.59254
  largest force 69.7 meV/Å
point 15
DAV:   9    -0.715673260658E+03   -0.55820E-06   -0.49588E-06 24300   0.143E-02
   1 F= -.71567326E+03 E0= -.71567326E+03  d E =0.000000E+00
  in kB      -1.46759    -1.51936    -1.79622     0.03297     0.09575     1.33968
  largest force 104.2 meV/Å
point 16
DAV:  10    -0.715674082940E+03   -0.11766E-05   -0.54112E-06 23640   0.160E-02
   1 F= -.71567408E+03 E0= -.71567408E+03  d E =0.000000E+00
  in kB      -1.67608    -1.61376    -2.36577     0.13139     0.10960     1.16222
  largest force 252.6 meV/Å
point 17
DAV:   9    -0.715675376082E+03    0.36082E-06   -0.52393E-06 23430   0.147E-02
   1 F= -.71567538E+03 E0= -.71567538E+03  d E =0.000000E+00
  in kB      -1.48465    -1.63816    -1.77585     0.07494     0.13916     0.90640
  largest force 150.4 meV/Å
point 18
DAV:  10    -0.715676941171E+03    0.13946E-05   -0.92011E-06 25830   0.167E-02
   1 F= -.71567694E+03 E0= -.71567694E+03  d E =0.000000E+00
  in kB      -1.48897    -1.93685    -1.75107     0.00985     0.03799     1.06777
  largest force 122.5 meV/Å
```

The last point's cell, positions and forces are:

```
  volume of cell :      883.38
      direct lattice vectors                 reciprocal lattice vectors
     3.556040129 -0.000058291 -0.007274586     0.281322850  0.043898520  0.053994048
    -1.770227302 11.503581681 -0.129362794     0.000024646  0.087060876  0.011350047
    -3.712417756 -2.819478631 21.634956387     0.000094740  0.000535327  0.046307515

 POSITION                                       TOTAL-FORCE (eV/Angst)
 -----------------------------------------------------------------------------------
     -0.23158     -0.73188      7.71290         0.024799      0.008836      0.049780
     -0.47963      6.16028     13.21503        -0.046344     -0.030495      0.080823
     -0.87205      4.56692      9.94608         0.049706     -0.067228      0.039049
     -0.72528      1.14139     17.22859        -0.008688      0.011346      0.017671
      1.04822      2.61614      7.13211         0.023364      0.119278      0.001851
     -2.44654     10.32507      6.68541        -0.019996     -0.007723     -0.050083
     -0.72265      4.64234     16.83692         0.004515      0.002833      0.001138
     -1.43188      0.51177     10.60719         0.017635     -0.004284      0.005587
     -2.49831      2.84740     17.05486         0.001263      0.000102     -0.001389
     -1.91345      1.22344      9.92478        -0.020983      0.002899     -0.009562
     -1.31029      9.22949     10.57207        -0.049589     -0.002070      0.075054
     -2.23793      6.95733      7.81125         0.003230      0.000130     -0.001793
      0.75685      7.13328      8.73030        -0.005271     -0.002896     -0.000440
     -1.86314      9.24834     11.52068         0.048635     -0.000663     -0.073319
      1.15844      3.70949      7.13405        -0.024308     -0.119972      0.003103
     -0.31882      3.80594     10.51203        -0.052150      0.066505     -0.037869
      0.03731      6.53256     12.32157         0.047552      0.034613     -0.081974
     -2.50346     -0.83878     17.49892         0.000260      0.005056      0.004089
      1.21213     10.91953     -0.03862        -0.001483     -0.001227     -0.000331
      1.20478      0.88626      0.98777         0.006739     -0.002982     -0.007071
      1.21511      7.13238      4.32782         0.006533     -0.004279      0.002663
     -0.72879     -2.29375     19.52507         0.006468      0.002324     -0.008487
     -0.56209      5.46317      4.19341        -0.010561      0.008620     -0.006908
     -2.48936      3.17447     14.04620        -0.001857      0.006083      0.006867
     -0.57012      1.55901      4.23022        -0.001856      0.006896     -0.002313
     -2.50391      3.19445     19.91461        -0.000560      0.004565      0.001907
     -4.28078      9.23862     14.85632         0.004845     -0.006930     -0.004772
     -4.27492      6.42551     19.19859        -0.000686     -0.002839      0.001941
     -0.72301      0.08108     20.08701         0.000630      0.002113      0.008002
     -2.50002      6.99701     16.33304        -0.003502     -0.000328      0.003681
      1.21249      8.23062      2.15722         0.004202      0.000869     -0.000707
      1.20861     -0.13111      3.47512        -0.015768     -0.017645     -0.000455
     -2.50803      0.46195     14.09338        -0.005887      0.003507      0.008529
     -0.56688      7.07957      0.39309        -0.010205     -0.003602     -0.004081
     -0.57188      4.52402      1.72224         0.006032      0.003849      0.001583
     -4.27608      8.57931     17.45600         0.006636     -0.000474      0.000342
     -2.49950      4.84591     17.77123         0.001753      0.003129     -0.006064
     -0.72121      2.85051     16.06264        -0.003337      0.002609     -0.004428
     -2.50330      1.06844     18.21849         0.022621     -0.019560     -0.014352
     -0.72830     -0.69084     16.26881        -0.004387     -0.000965      0.002739
 -----------------------------------------------------------------------------------
    total drift:                               -0.000562      0.000513     -0.001524
```

The table follows the longest of each kind of bond that the unstrained crystal has, which are the contacts within 1.2 times an atom's nearest distance and under 1 Å longer than the sum of the covalent radii, or else under 1.1 times that sum, counting only a cation's distances to anions. Together, the steps are:

| strain (%) | stress (GPa) | energy (meV/atom) | volume (Å³/atom) | space group | longest As–Se (Å) | longest Sb–Se (Å) | longest Ta–N (Å) | longest Ta–Se (Å) |
| --- | --- | --- | --- | --- | --- | --- | --- | --- |
| 0.00 | -0.007 | 0.00 | 21.834 | P1 | 2.439 | 2.956 | 2.166 | 2.772 |
| 5.33 | 0.173 | 0.61 | 21.858 | P1 | 2.439 | 2.966 | 2.166 | 2.773 |
| 10.67 | 0.107 | 1.88 | 22.084 | P1 | 2.440 | 2.959 | 2.165 | 2.772 |

At step 2 the atoms were still moving when the relaxation stopped, with a force of 122 meV/Å, so that row is no relaxed state. In the relaxed steps the other five stresses stay within 0.005 GPa of the unstrained cell's. The first step's rise in stress over its strain is 3.4 GPa, where the elastic tensor, calculated separately, gives 3.1 for a very small one. The work of a step is the mean of stress times volume at its two ends, times its logarithmic strain, summed over the components. Up to step 1 that comes to 0.6 meV per atom, against a rise in energy of 0.6.

The stress was at its highest in the last relaxed step, and the next step did not settle, so that stress, 0.17 GPa at a strain of 5.3%, is only a lower bound on this path's strength.

### All the loads

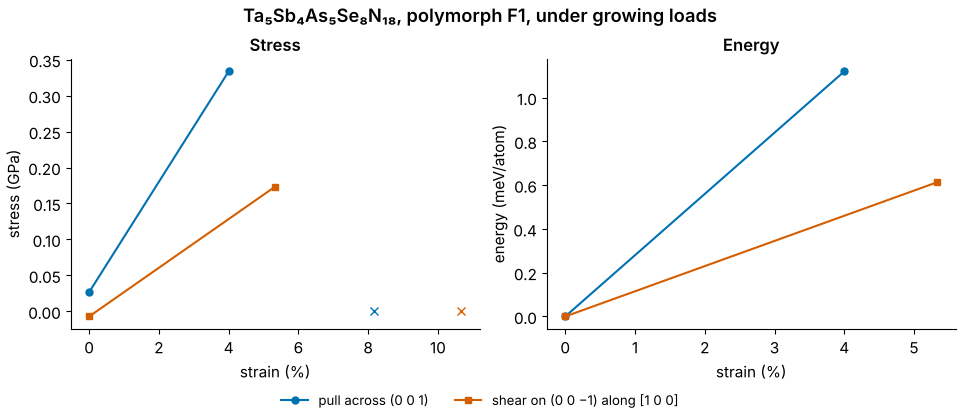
The stress (left) and the energy (right) of polymorph F1 along each load, with the other strains and the atoms relaxed at every step. A curve that ends without a peak gives only a lower bound on its strength. A cross at zero stress marks the strain of a further step, which isn't drawn since its atoms didn't settle.

In the pull across (0 0 1), step 1 stopped short of the limits, with a force of 32 meV/Å. In the pull across (0 0 1), the atoms were still moving when the last step stopped, with a force of 99 meV/Å. By then the volume had changed by +4.0% in that step, so the structure may have been changing into another. In the shear on (0 0 −1) along [1 0 0], the atoms were still moving when the last step stopped, with a force of 122 meV/Å. These strengths are for a perfect crystal at 0 K, with its symmetry kept, and along these loads alone. The weakest direction may be another, and vibrations and flaws would lower them all. Their ranges come from the steps' size alone, and leave out the k-mesh and the functional's error.
